# Thermoelectric transport: MnAg2B12O21, polymorph S1

The bands are VASP's, in r²SCAN, with a Hubbard U where the polymorph has one.

The nominal charges in MnAg2B12O21 are Mn +2, Ag +2, B +3 and O -2.

## Thermoelectric transport in MnAg2B12O21 (S1)

The values are those of state S1, which stands for the polymorph. The bands, and any rates of scattering, are those of the calculation of the carriers.

### From the bands alone

The Seebeck coefficient S is the mean entropy that a carrier takes with it, over its charge. It depends on how the time between collisions changes with energy, and not on its size, so with few carriers, all of one kind, the bands nearly settle it. Rigid bands are filled to each doping. Two simple models show how much it hangs on the scattering: one time for all carriers, and a rate in proportion to the density of states, as sound waves give. σ/τ is the conductivity for each second of that one time. A mean S is tr(σS)/tr σ, in which each direction counts by its conductivity, so off-diagonal terms can put it outside the three entries shown. The second model's rate can turn the sign of S, which is that model's doing and no prediction. Where heat excites about as many carriers as the doping gives, electrons and holes cancel in S, which then hangs on the gap and on the ratio of their times.

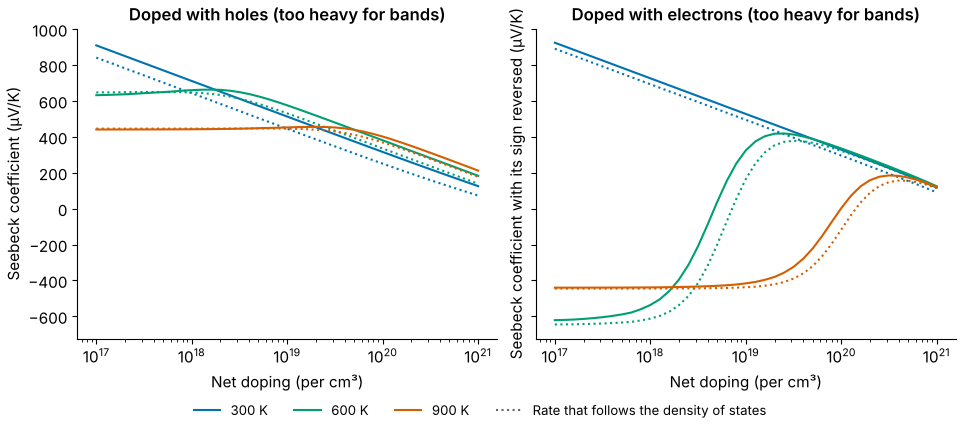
The Seebeck coefficient of MnAg2B12O21 (S1) from its bands alone, for grains side by side. Solid lines give every carrier the same time between collisions, and dotted ones a rate of scattering in proportion to the density of states. Where the carriers are too heavy for bands, the values are only formal.

With holes, which are too heavy for band transport, so that these are formal values, BoltzTraP2's sums give the following, with S in μV/K:

| T (K) | Net doping per cm³ | Fermi level into the band (eV) | S xx | S yy | S zz | Mean S | Mean S in the second model | σ/τ (S/(m s)) |
| --- | --- | --- | --- | --- | --- | --- | --- | --- |
| 300 | 10¹⁷ | −0.214 | +908 | +908 | +914 | +910 | +841 | 4.70×10¹⁴ |
| 300 | 3×10¹⁷ | −0.185 | +814 | +814 | +819 | +815 | +747 | 1.41×10¹⁵ |
| 300 | 10¹⁸ | −0.154 | +710 | +710 | +715 | +711 | +643 | 4.70×10¹⁵ |
| 300 | 3×10¹⁸ | −0.126 | +615 | +615 | +621 | +616 | +548 | 1.41×10¹⁶ |
| 300 | 10¹⁹ | −0.094 | +512 | +512 | +517 | +513 | +445 | 4.69×10¹⁶ |
| 300 | 3×10¹⁹ | −0.066 | +417 | +417 | +423 | +418 | +351 | 1.40×10¹⁷ |
| 300 | 10²⁰ | −0.033 | +314 | +314 | +320 | +316 | +250 | 4.59×10¹⁷ |
| 300 | 3×10²⁰ | −0.002 | +222 | +222 | +228 | +223 | +163 | 1.31×10¹⁸ |
| 300 | 10²¹ | +0.039 | +123 | +123 | +132 | +125 | +73 | 3.71×10¹⁸ |
| 600 | 10¹⁷ | −0.365 | +625 | +625 | +655 | +632 | +647 | 3.37×10¹⁵ |
| 600 | 3×10¹⁷ | −0.361 | +636 | +636 | +664 | +642 | +649 | 3.60×10¹⁵ |
| 600 | 10¹⁸ | −0.347 | +655 | +655 | +677 | +660 | +647 | 4.55×10¹⁵ |
| 600 | 3×10¹⁸ | −0.315 | +648 | +648 | +663 | +651 | +615 | 8.18×10¹⁵ |
| 600 | 10¹⁹ | −0.260 | +573 | +573 | +585 | +575 | +531 | 2.36×10¹⁶ |
| 600 | 3×10¹⁹ | −0.204 | +481 | +481 | +493 | +484 | +438 | 6.96×10¹⁶ |
| 600 | 10²⁰ | −0.141 | +378 | +378 | +390 | +381 | +335 | 2.29×10¹⁷ |
| 600 | 3×10²⁰ | −0.082 | +283 | +283 | +296 | +286 | +241 | 6.65×10¹⁷ |
| 600 | 10²¹ | −0.015 | +180 | +180 | +193 | +183 | +139 | 1.98×10¹⁸ |
| 900 | 10¹⁷ | −0.378 | +434 | +434 | +464 | +441 | +446 | 3.69×10¹⁶ |
| 900 | 3×10¹⁷ | −0.378 | +434 | +434 | +464 | +441 | +446 | 3.70×10¹⁶ |
| 900 | 10¹⁸ | −0.377 | +435 | +435 | +464 | +442 | +446 | 3.75×10¹⁶ |
| 900 | 3×10¹⁸ | −0.374 | +438 | +438 | +467 | +445 | +446 | 3.88×10¹⁶ |
| 900 | 10¹⁹ | −0.362 | +447 | +447 | +471 | +452 | +445 | 4.39×10¹⁶ |
| 900 | 3×10¹⁹ | −0.332 | +448 | +448 | +467 | +453 | +431 | 6.21×10¹⁶ |
| 900 | 10²⁰ | −0.263 | +398 | +398 | +411 | +402 | +369 | 1.46×10¹⁷ |
| 900 | 3×10²⁰ | −0.180 | +312 | +312 | +325 | +315 | +280 | 4.08×10¹⁷ |
| 900 | 10²¹ | −0.082 | +209 | +209 | +221 | +212 | +177 | 1.25×10¹⁸ |

With four different tenths of the k-points left out of the fit, the mean S at 300 K and 10¹⁹ holes per cm³ is +511.5, +510.9, +513.7 and +511.2.

With electrons, which are too heavy for band transport, so that these are formal values, BoltzTraP2's sums give the following, with S in μV/K:

| T (K) | Net doping per cm³ | Fermi level into the band (eV) | S xx | S yy | S zz | Mean S | Mean S in the second model | σ/τ (S/(m s)) |
| --- | --- | --- | --- | --- | --- | --- | --- | --- |
| 300 | 10¹⁷ | −0.249 | −924 | −924 | −925 | −924 | −891 | 4.67×10¹³ |
| 300 | 3×10¹⁷ | −0.221 | −830 | −830 | −830 | −830 | −797 | 1.40×10¹⁴ |
| 300 | 10¹⁸ | −0.190 | −726 | −726 | −727 | −726 | −693 | 4.67×10¹⁴ |
| 300 | 3×10¹⁸ | −0.161 | −631 | −631 | −632 | −631 | −598 | 1.40×10¹⁵ |
| 300 | 10¹⁹ | −0.130 | −527 | −527 | −528 | −528 | −495 | 4.65×10¹⁵ |
| 300 | 3×10¹⁹ | −0.102 | −432 | −432 | −433 | −433 | −400 | 1.39×10¹⁶ |
| 300 | 10²⁰ | −0.070 | −328 | −328 | −329 | −328 | −296 | 4.55×10¹⁶ |
| 300 | 3×10²⁰ | −0.041 | −231 | −231 | −232 | −231 | −200 | 1.29×10¹⁷ |
| 300 | 10²¹ | −0.005 | −117 | −117 | −118 | −117 | −90 | 3.57×10¹⁷ |
| 600 | 10¹⁷ | −0.397 | +614 | +614 | +647 | +622 | +645 | 3.16×10¹⁵ |
| 600 | 3×10¹⁷ | −0.393 | +598 | +598 | +634 | +606 | +640 | 2.97×10¹⁵ |
| 600 | 10¹⁸ | −0.379 | +527 | +527 | +573 | +537 | +613 | 2.45×10¹⁵ |
| 600 | 3×10¹⁸ | −0.347 | +219 | +219 | +290 | +234 | +433 | 1.87×10¹⁵ |
| 600 | 10¹⁹ | −0.292 | −332 | −332 | −296 | −325 | −164 | 2.63×10¹⁵ |
| 600 | 3×10¹⁹ | −0.235 | −416 | −416 | −411 | −415 | −378 | 6.76×10¹⁵ |
| 600 | 10²⁰ | −0.172 | −335 | −335 | −336 | −335 | −321 | 2.18×10¹⁶ |
| 600 | 3×10²⁰ | −0.114 | −240 | −240 | −241 | −240 | −229 | 6.25×10¹⁶ |
| 600 | 10²¹ | −0.044 | −124 | −124 | −125 | −124 | −116 | 1.77×10¹⁷ |
| 900 | 10¹⁷ | −0.387 | +433 | +433 | +463 | +440 | +446 | 3.68×10¹⁶ |
| 900 | 3×10¹⁷ | −0.387 | +433 | +433 | +463 | +440 | +446 | 3.66×10¹⁶ |
| 900 | 10¹⁸ | −0.386 | +432 | +432 | +462 | +439 | +445 | 3.62×10¹⁶ |
| 900 | 3×10¹⁸ | −0.383 | +427 | +427 | +459 | +435 | +444 | 3.50×10¹⁶ |
| 900 | 10¹⁹ | −0.371 | +408 | +408 | +445 | +417 | +438 | 3.14×10¹⁶ |
| 900 | 3×10¹⁹ | −0.341 | +321 | +321 | +373 | +333 | +395 | 2.47×10¹⁶ |
| 900 | 10²⁰ | −0.271 | −15 | −15 | +42 | −3 | +117 | 2.25×10¹⁶ |
| 900 | 3×10²⁰ | −0.187 | −187 | −187 | −174 | −184 | −144 | 4.38×10¹⁶ |
| 900 | 10²¹ | −0.082 | −121 | −121 | −121 | −121 | −115 | 1.18×10¹⁷ |

With four different tenths of the k-points left out of the fit, the mean S at 300 K and 10¹⁹ electrons per cm³ is −527.3, −527.6, −527.6 and −527.7.

### Limits

The error bar on a Seebeck coefficient from the bands alone is its largest change when a tenth of the k-points is left out of the fit. That covers the sampling alone, and not the functional or the model. Spin–orbit coupling is left out of S1, though heavy elements make up much of a band edge in the run that relaxed the cell, so that side's mass is uncertain. U − J is 1.6 eV on Mn d, as fixed by matching HSE06's moment in this compound. The moments were started parallel, which needn't be the lowest order, and the cell ended with 3.0 μB. That state is kept at every temperature. That parts the two spins' edges by 15 meV for holes and 1090 meV for electrons. Once heat disorders the moments both spins would count alike, which can double a band's effective density of states and add up to (k/e) ln 2 to the size of its Seebeck coefficient. Any open shell's filling is the one in which the run settled, and wasn't compared with others. No power factor is given. Moments that heat has disordered would scatter the carriers and change their bands, which this calculation leaves out. The holes are so heavy that they may hop, and the Seebeck coefficient of a band then doesn't apply. The electrons are so heavy that they may hop, and the Seebeck coefficient of a band then doesn't apply. The bands are taken as rigid, and as they are at 0 K. Whether the crystal can be doped so far, or survives these temperatures, isn't decided here.
